# Phonon polaritons: BaEuZnBr6, polymorph S267

The nominal charges in BaEuZnBr6 are Ba +2, Eu +2, Zn +2 and Br -1.

The modes are from r²SCAN+rVV10 with a Hubbard U of 2.84 eV on Eu, and the response to a field from HSE06, in our DFT code. The log of the vibrations tells of the spins and the U.

Light and a polar vibration of the same frequency mix into a phonon polariton. Its wave vector is k = 2πν√ε(ν), where ε(ν) is ε∞ plus each mode's S/(ν₀² − ν²). The strengths S follow from the Born charges and the modes, and are printed in the log of the infrared spectrum.

With ε∞ of 3.277, 3.277 and 3.280 along x, y and z, and without damping, these give the following. A dash marks a negative permittivity, at which no wave travels. Only the diagonal is used, which is approximate in a crystal of this low symmetry.

| cm⁻¹ | ε xx | ε yy | ε zz | k/2π along x, y, z's fields (cm⁻¹) |
| --- | --- | --- | --- | --- |
| 5.4 | 7.21 | 7.07 | 7.53 | 15 14 15 |
| 10.4 | 7.32 | 7.14 | 7.64 | 28 28 29 |
| 15.4 | 7.54 | 7.26 | 7.85 | 42 41 43 |
| 20.4 | 8.01 | 7.48 | 8.31 | 58 56 59 |
| 25.4 | 9.76 | 8.02 | 9.96 | 79 72 80 |
| 30.4 | -3.69 | 7.47 | -1.05 | – 83 – |
| 35.4 | 6.23 | 8.88 | 6.98 | 88 106 94 |
| 40.4 | 7.11 | 9.50 | 8.06 | 108 125 115 |
| 45.4 | 2.78 | 6.19 | 7.85 | 76 113 127 |
| 50.4 | 8.17 | 7.82 | 4.78 | 144 141 110 |
| 55.4 | 2.39 | -5.06 | 7.17 | 86 – 148 |
| 60.4 | 7.41 | 7.00 | 4.74 | 164 160 132 |
| 65.4 | 9.79 | 4.61 | 10.35 | 205 140 210 |
| 70.4 | 6.55 | 6.42 | 9.52 | 180 178 217 |
| 75.4 | 6.24 | 8.30 | 15.95 | 188 217 301 |
| 80.4 | 8.32 | 49.28 | 235.00 | 232 564 1233 |
| 85.4 | 5.67 | 7.67 | -24.96 | 203 236 – |
| 90.4 | 10.31 | 11.55 | -0.44 | 290 307 – |
| 95.4 | 21.07 | 22.14 | 2.10 | 438 449 138 |
| 100.4 | -14.72 | -5.17 | 3.91 | – – 199 |
| 105.4 | -15.23 | -90.27 | -8.25 | – – – |
| 110.4 | 62.39 | 5.08 | 48.57 | 872 249 769 |
| 115.4 | -14.74 | -0.23 | -5.16 | – – – |
| 120.4 | 16.23 | 21.62 | 143.98 | 485 560 1445 |
| 125.4 | 0.20 | -11.11 | -0.51 | 56 – – |
| 130.4 | -9.91 | -5.38 | 0.89 | – – 123 |
| 135.4 | 4.30 | 1.54 | 3.52 | 281 168 254 |
| 140.4 | -1.53 | 1.95 | 3.17 | – 196 250 |
| 145.4 | 0.17 | 3.63 | 4.59 | 60 277 311 |
| 150.4 | 1.11 | 7.42 | 7.27 | 159 410 405 |
| 155.4 | 0.98 | -8.33 | 8.31 | 154 – 448 |
| 160.4 | 1.66 | -1.60 | -16.56 | 207 – – |
| 165.4 | 2.14 | 1.00 | -2.40 | 242 165 – |
| 170.4 | 2.56 | 2.03 | -0.09 | 273 243 – |
| 175.4 | 3.17 | 3.06 | 0.98 | 312 307 174 |
| 180.4 | 1.85 | 2.22 | 1.78 | 245 269 241 |
| 185.4 | 4.33 | 5.63 | 2.13 | 386 440 270 |
| 190.4 | 1.02 | -1.36 | 2.53 | 193 – 303 |
| 195.4 | 2.75 | 1.86 | 3.39 | 324 267 360 |
| 200.4 | 4.46 | 4.83 | 7.57 | 423 441 551 |
| 205.4 | 3.14 | 1.78 | 1.37 | 364 274 240 |
| 210.4 | 4.63 | 3.26 | 3.19 | 453 380 376 |
| 215.4 | 17.09 | 7.88 | 10.24 | 890 605 689 |
| 220.4 | -0.28 | -3.24 | 2.03 | – – 314 |
| 225.4 | 2.94 | 1.98 | 6.74 | 386 317 585 |
| 230.4 | 5.82 | 1.23 | -4.75 | 556 255 – |
| 235.4 | -2.98 | -0.14 | -0.12 | – – – |
| 240.4 | 0.35 | 1.12 | 0.86 | 142 255 223 |
| 245.4 | 1.14 | 1.53 | 1.32 | 262 304 282 |
| 250.4 | 1.53 | 1.77 | 1.60 | 310 333 317 |
| 255.4 | 1.78 | 1.94 | 1.80 | 341 356 343 |
| 260.4 | 1.95 | 2.07 | 1.95 | 364 374 363 |
| 265.4 | 2.08 | 2.17 | 2.07 | 383 391 381 |
| 270.4 | 2.19 | 2.25 | 2.16 | 400 406 398 |
| 275.4 | 2.27 | 2.32 | 2.24 | 415 420 413 |
| 280.4 | 2.35 | 2.39 | 2.31 | 429 433 426 |
| 285.4 | 2.41 | 2.44 | 2.37 | 443 446 440 |
| 290.4 | 2.46 | 2.49 | 2.43 | 456 458 452 |
| 295.4 | 2.51 | 2.53 | 2.47 | 468 470 465 |
| 300.4 | 2.55 | 2.57 | 2.52 | 480 482 477 |

Where some of the whole tensor's principal values are negative and others positive the crystal is hyperbolic, and guides light on cones. These are the ranges over which the number of negative values stays the same, leaving out those narrower than 3 cm⁻¹:

| From (cm⁻¹) | To (cm⁻¹) | Signs |
| --- | --- | --- |
| 88 | 91 | one principal value negative |
| 91 | 95 | one principal value negative |
| 99 | 104 | one principal value negative |
| 113 | 119 | two negative |
| 126 | 129 | one principal value negative |
| 131 | 134 | one principal value negative |
| 136 | 146 | one principal value negative |
| 154 | 159 | one principal value negative |
| 159 | 163 | two negative |
| 163 | 171 | one principal value negative |
| 188 | 193 | one principal value negative |
| 202 | 207 | one principal value negative |
| 219 | 222 | two negative |
| 228 | 233 | one principal value negative |
| 236 | 241 | one principal value negative |

A flat face binds a surface polariton near where ε rises through −1, and a small sphere resonates where it rises through −2. Taking each axis as if it were isotropic, and leaving out crossings that lie within 1 cm⁻¹ of a mode with strength along that axis:

| Axis | ε = −1 (cm⁻¹) | ε = −2 (cm⁻¹) |
| --- | --- | --- |
| x | 101, 133, 141, 189, 220, 237 | 101, 133, 140, 236 |
| y | 56, 101, 108, 115, 127, 133, 157, 161, 191, 203, 222, 229, 234 | 56, 101, 108, 126, 132, 157, 160, 190, 221, 234 |
| z | 86, 90, 93, 118, 123, 168, 203, 217 | 86, 90, 93, 117, 122, 166, 203 |

With a break of under 0.5 cm⁻¹ taken as none, the widest band in which ε is under −1 is 113.3–121.2 cm⁻¹ along x, 129.0–132.6 cm⁻¹ along y and 158.7–167.8 cm⁻¹ along z. Such a band can end within 1 cm⁻¹ of a mode, and so at a crossing that the table leaves out.

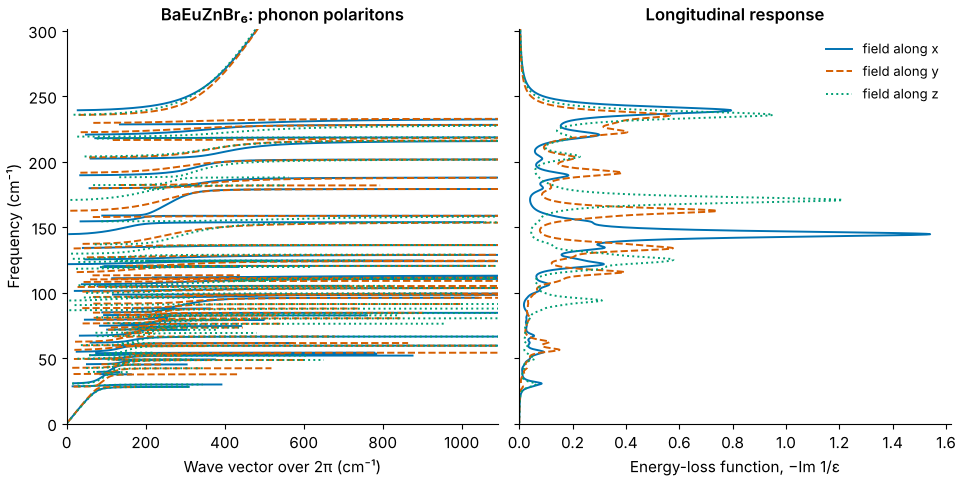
Left: the dispersion of light in polymorph S267 of BaEuZnBr6, without damping, for a field along each Cartesian axis. No wave travels where a curve is missing. Right: the energy-loss function with the assumed widths, which peaks at the longitudinal frequencies.

The widest ranges over which it is hyperbolic without a break, on a grid with steps of 0.05 cm⁻¹, are 154–171, 109–125 and 228–241 cm⁻¹.
